# The melt: density, structure, diffusion and viscosity: La2GaCu10Si5Sb6, polymorph F1

La2GaCu10Si5Sb6 is treated as an alloy, with no charges.

Classical molecular dynamics of the melt in a learned interatomic potential, with diffusion from mean squared displacements and viscosity from the Green–Kubo relation. A melt has no memory of a polymorph, so this holds for the composition. The box holds 288 atoms for 82 ps, so the melt cannot part into two liquids or lose a gas as a real one might, and diffusion in so small a box is somewhat too slow. The nuclei are classical, and the potential has no explicit electrons.

A box of 288 atoms was melted at 1752 K and drawn out into a cube. Copies were run at 1.05, 1.2 and 1.35 times 870 K, from which a slab of polymorph F1 showed signs of melting beside its melt in the runs on the crystal. The melting point may lie well below that. Each settled for 12 ps and was measured for 20 ps at zero pressure, and then ran for 50 ps at its mean volume with a weak thermostat. The time step was 3 fs.

A run is left out if it swelled to over 2.5 times the volume of the crystal at rest, as when something boils off, or if its volume drifted steadily by over 6% from the first three tenths of the measured stretch to the last three. So is any run hotter than one that swelled.

| T (K) | Volume over the crystal's | Drift (%) | Kept |
| --- | --- | --- | --- |
| 910 | 1.09 ± 0.01 | 0.1 | yes |
| 1040 | 1.10 ± 0.01 | -0.2 | yes |
| 1170 | 1.12 ± 0.01 | -0.3 | yes |

## Density and heat capacity

The enthalpy is measured from the crystal at rest, whose volume is 18.03 Å³ per atom. Errors are from five blocks, and are doubled, since a melt's blocks are correlated. The density is 1.66054 × 77.249/V, where 77.249 is the mean atomic mass.

| T set (K) | T found (K) | Enthalpy (meV/atom) | V (Å³/atom) | Density (g/cm³) |
| --- | --- | --- | --- | --- |
| 910 | 908 | 373.1 ± 1.3 | 19.60 ± 0.05 | 6.543 ± 0.015 |
| 1040 | 1066 | 436.8 ± 6.2 | 19.92 ± 0.04 | 6.439 ± 0.014 |
| 1170 | 1149 | 468.8 ± 10.0 | 20.11 ± 0.09 | 6.379 ± 0.028 |

A melt that is still settling, or boiling, shows a drift. These are successive tenths of each measured stretch, as the enthalpy and V.

| Tenth | 910 K | 1040 K | 1170 K |
| --- | --- | --- | --- |
| 1 | 370.0, 19.57 | 438.9, 19.97 | 487.5, 20.35 |
| 2 | 375.3, 19.66 | 441.6, 19.90 | 477.5, 20.13 |
| 3 | 376.1, 19.59 | 445.6, 19.97 | 452.2, 19.95 |
| 4 | 365.4, 19.44 | 442.5, 19.99 | 452.2, 20.02 |
| 5 | 372.5, 19.60 | 445.4, 19.98 | 462.0, 20.07 |
| 6 | 376.0, 19.65 | 436.2, 19.83 | 469.8, 20.10 |
| 7 | 378.6, 19.69 | 429.5, 19.84 | 472.5, 20.21 |
| 8 | 370.0, 19.58 | 427.8, 19.87 | 475.6, 20.15 |
| 9 | 372.3, 19.60 | 424.3, 19.87 | 463.9, 20.08 |
| 10 | 375.1, 19.67 | 436.3, 20.00 | 474.7, 20.03 |

A straight line's slope is Σ (T − T̄) y / Σ (T − T̄)², with the temperatures found, and its error is from the points' errors or their scatter, whichever is larger. With y = ln V the expansion is 3.15/29978 = 105 ± 19 × 10⁻⁶/K, and with y the enthalpy the heat capacity is 11921/29978 = 0.3977 meV/K per atom, or 4.61 ± 0.43 k.

## Structure

g(r) is the density of one element's atoms at a distance r from another's, over their mean density. It was gathered in steps of 0.05 Å, and is printed in steps of 0.1 Å from the first that isn't empty.

At 910 K:

| r (Å) | Si–Si | Si–Cu | Si–Ga | Si–Sb | Si–La | Cu–Cu | Cu–Ga | Cu–Sb | Cu–La | Ga–Ga | Ga–Sb | Ga–La | Sb–Sb | Sb–La | La–La |
| --- | --- | --- | --- | --- | --- | --- | --- | --- | --- | --- | --- | --- | --- | --- | --- |
| 2.05 | 0.01 | 0.11 | 0 | 0 | 0 | 0 | 0.02 | 0 | 0 | 0 | 0 | 0 | 0 | 0 | 0 |
| 2.15 | 0.27 | 0.88 | 0 | 0 | 0 | 0.08 | 0.08 | 0 | 0 | 0 | 0 | 0 | 0 | 0 | 0 |
| 2.25 | 1.75 | 3.14 | 0.16 | 0 | 0 | 0.49 | 0.66 | 0.04 | 0 | 0.19 | 0 | 0 | 0 | 0 | 0 |
| 2.35 | 3.63 | 5.08 | 0.57 | 0.02 | 0 | 1.56 | 1.91 | 0.39 | 0 | 0.71 | 0.02 | 0 | 0 | 0 | 0 |
| 2.45 | 4.29 | 4.96 | 1.36 | 0.18 | 0 | 2.72 | 3.12 | 1.68 | 0 | 1.30 | 0.11 | 0 | 0 | 0 | 0 |
| 2.55 | 3.46 | 3.79 | 1.87 | 0.53 | 0 | 3.14 | 3.34 | 3.06 | 0 | 2.88 | 0.55 | 0 | 0 | 0 | 0 |
| 2.65 | 2.15 | 2.56 | 2.02 | 0.96 | 0.03 | 2.76 | 2.82 | 3.49 | 0.03 | 3.13 | 1.14 | 0 | 0.07 | 0 | 0 |
| 2.75 | 1.46 | 1.68 | 1.88 | 0.99 | 0.19 | 2.21 | 2.36 | 3.03 | 0.11 | 4.36 | 1.94 | 0.02 | 0.28 | 0.01 | 0 |
| 2.85 | 1.12 | 1.16 | 1.56 | 0.84 | 0.73 | 1.63 | 1.73 | 2.23 | 0.42 | 3.51 | 2.08 | 0.13 | 0.62 | 0.05 | 0 |
| 2.95 | 0.90 | 0.85 | 1.44 | 0.77 | 1.93 | 1.27 | 1.34 | 1.56 | 0.91 | 2.60 | 2.13 | 0.45 | 1.01 | 0.50 | 0 |
| 3.05 | 0.83 | 0.67 | 1.25 | 0.72 | 2.86 | 0.88 | 1.09 | 1.06 | 1.46 | 2.02 | 2.01 | 0.95 | 1.34 | 1.74 | 0 |
| 3.15 | 0.74 | 0.59 | 1.17 | 0.66 | 3.72 | 0.78 | 0.84 | 0.82 | 1.89 | 1.54 | 1.59 | 1.39 | 1.46 | 3.75 | 0 |
| 3.25 | 0.73 | 0.52 | 0.92 | 0.63 | 3.45 | 0.63 | 0.86 | 0.64 | 2.11 | 0.98 | 1.61 | 1.63 | 1.48 | 5.13 | 0 |
| 3.35 | 0.77 | 0.52 | 0.87 | 0.68 | 2.57 | 0.59 | 0.69 | 0.55 | 2.09 | 1.57 | 1.49 | 1.87 | 1.54 | 5.13 | 0 |
| 3.45 | 0.81 | 0.54 | 0.98 | 0.72 | 2.25 | 0.56 | 0.68 | 0.51 | 1.93 | 1.53 | 1.29 | 1.56 | 1.54 | 4.35 | 0 |
| 3.55 | 0.95 | 0.60 | 0.83 | 0.77 | 1.62 | 0.58 | 0.68 | 0.44 | 1.79 | 1.09 | 1.14 | 1.26 | 1.55 | 3.42 | 0.02 |
| 3.65 | 1.04 | 0.67 | 0.93 | 0.81 | 1.21 | 0.61 | 0.68 | 0.48 | 1.45 | 1.48 | 1.07 | 1.34 | 1.54 | 2.32 | 0.06 |
| 3.75 | 1.22 | 0.75 | 0.98 | 0.85 | 0.98 | 0.67 | 0.70 | 0.48 | 1.19 | 0.73 | 0.94 | 1.00 | 1.59 | 1.56 | 0.09 |
| 3.85 | 1.28 | 0.85 | 0.95 | 0.94 | 0.70 | 0.78 | 0.73 | 0.50 | 0.92 | 0.80 | 0.79 | 0.78 | 1.55 | 1.09 | 0.22 |
| 3.95 | 1.46 | 0.92 | 0.99 | 1.01 | 0.65 | 0.85 | 0.77 | 0.57 | 0.85 | 0.85 | 0.93 | 0.69 | 1.56 | 0.81 | 0.31 |
| 4.05 | 1.46 | 1.07 | 1.08 | 1.06 | 0.53 | 1.01 | 0.84 | 0.63 | 0.68 | 0.78 | 0.88 | 0.77 | 1.57 | 0.68 | 0.58 |
| 4.15 | 1.59 | 1.12 | 1.03 | 1.14 | 0.47 | 1.15 | 0.88 | 0.69 | 0.60 | 0.91 | 0.88 | 0.68 | 1.32 | 0.47 | 0.76 |
| 4.25 | 1.39 | 1.24 | 1.05 | 1.18 | 0.40 | 1.27 | 0.95 | 0.74 | 0.56 | 1.06 | 0.87 | 0.64 | 1.43 | 0.45 | 0.73 |
| 4.35 | 1.43 | 1.25 | 1.10 | 1.20 | 0.39 | 1.32 | 1.07 | 0.81 | 0.53 | 0.78 | 0.82 | 0.70 | 1.30 | 0.34 | 1.18 |
| 4.45 | 1.33 | 1.27 | 1.12 | 1.19 | 0.36 | 1.37 | 1.15 | 0.88 | 0.53 | 0.72 | 0.86 | 0.51 | 1.26 | 0.35 | 0.97 |
| 4.55 | 1.20 | 1.25 | 1.10 | 1.12 | 0.45 | 1.34 | 1.18 | 0.96 | 0.60 | 0.67 | 0.85 | 0.61 | 1.11 | 0.29 | 1.19 |
| 4.65 | 1.15 | 1.23 | 1.12 | 1.07 | 0.48 | 1.34 | 1.21 | 0.96 | 0.68 | 0.82 | 0.86 | 0.61 | 1.09 | 0.37 | 1.11 |
| 4.75 | 1.08 | 1.15 | 1.00 | 1.01 | 0.61 | 1.26 | 1.17 | 1.00 | 0.69 | 1.11 | 0.78 | 0.70 | 1.01 | 0.35 | 1.09 |
| 4.85 | 0.96 | 1.11 | 1.09 | 0.93 | 0.65 | 1.21 | 1.19 | 1.01 | 0.91 | 0.86 | 0.83 | 0.96 | 0.93 | 0.41 | 1.10 |
| 4.95 | 0.88 | 1.05 | 0.99 | 0.89 | 0.85 | 1.14 | 1.19 | 1.02 | 1.06 | 0.62 | 0.88 | 0.86 | 0.82 | 0.46 | 1.05 |
| 5.05 | 0.86 | 0.97 | 0.96 | 0.82 | 0.93 | 1.06 | 1.13 | 1.02 | 1.22 | 0.56 | 0.89 | 1.04 | 0.74 | 0.56 | 1.04 |
| 5.15 | 0.81 | 0.94 | 1.00 | 0.78 | 1.07 | 1.00 | 1.10 | 1.00 | 1.38 | 0.59 | 0.85 | 1.00 | 0.69 | 0.65 | 0.83 |
| 5.25 | 0.80 | 0.90 | 1.04 | 0.72 | 1.16 | 0.93 | 1.09 | 0.97 | 1.44 | 0.71 | 0.83 | 1.11 | 0.72 | 0.78 | 0.81 |
| 5.35 | 0.76 | 0.89 | 0.89 | 0.76 | 1.19 | 0.91 | 1.05 | 0.96 | 1.46 | 0.65 | 0.85 | 1.34 | 0.71 | 0.87 | 0.85 |
| 5.45 | 0.85 | 0.89 | 0.96 | 0.81 | 1.12 | 0.86 | 1.00 | 0.94 | 1.45 | 0.74 | 0.81 | 1.35 | 0.71 | 0.95 | 0.90 |
| 5.55 | 0.85 | 0.91 | 1.01 | 0.86 | 1.13 | 0.83 | 1.03 | 0.97 | 1.42 | 0.73 | 0.87 | 1.41 | 0.72 | 1.09 | 1.04 |
| 5.65 | 0.91 | 0.93 | 1.14 | 0.87 | 1.09 | 0.84 | 0.99 | 0.99 | 1.33 | 0.66 | 0.89 | 1.35 | 0.80 | 1.11 | 1.21 |
| 5.75 | 0.97 | 0.99 | 1.15 | 0.98 | 1.07 | 0.85 | 0.96 | 1.00 | 1.28 | 0.61 | 0.94 | 1.32 | 0.88 | 1.20 | 1.28 |
| 5.85 | 0.97 | 0.99 | 1.15 | 1.03 | 1.02 | 0.88 | 1.00 | 1.05 | 1.14 | 0.89 | 1.01 | 1.29 | 0.95 | 1.20 | 1.57 |
| 5.95 | 1.02 | 1.05 | 1.10 | 1.11 | 0.94 | 0.92 | 0.97 | 1.06 | 1.05 | 0.92 | 1.04 | 1.29 | 1.06 | 1.17 | 1.72 |

At 1040 K:

| r (Å) | Si–Si | Si–Cu | Si–Ga | Si–Sb | Si–La | Cu–Cu | Cu–Ga | Cu–Sb | Cu–La | Ga–Ga | Ga–Sb | Ga–La | Sb–Sb | Sb–La | La–La |
| --- | --- | --- | --- | --- | --- | --- | --- | --- | --- | --- | --- | --- | --- | --- | --- |
| 2.05 | 0 | 0.14 | 0 | 0 | 0 | 0.01 | 0.01 | 0 | 0 | 0 | 0 | 0 | 0 | 0 | 0 |
| 2.15 | 0.33 | 1.05 | 0.03 | 0 | 0 | 0.11 | 0.17 | 0 | 0 | 0 | 0 | 0 | 0 | 0 | 0 |
| 2.25 | 1.75 | 3.13 | 0.26 | 0 | 0 | 0.63 | 0.90 | 0.06 | 0 | 0.10 | 0 | 0 | 0 | 0 | 0 |
| 2.35 | 3.43 | 4.59 | 0.86 | 0.03 | 0 | 1.62 | 2.06 | 0.53 | 0 | 0.54 | 0 | 0 | 0 | 0 | 0 |
| 2.45 | 3.73 | 4.49 | 1.46 | 0.25 | 0 | 2.52 | 2.92 | 1.84 | 0 | 1.08 | 0.17 | 0 | 0 | 0 | 0 |
| 2.55 | 3.29 | 3.58 | 1.90 | 0.57 | 0 | 2.84 | 3.24 | 3.06 | 0.02 | 1.61 | 0.51 | 0 | 0.01 | 0 | 0 |
| 2.65 | 2.47 | 2.53 | 2.01 | 1.00 | 0.04 | 2.57 | 2.84 | 3.43 | 0.04 | 1.77 | 1.26 | 0.03 | 0.06 | 0 | 0 |
| 2.75 | 1.60 | 1.72 | 1.98 | 1.10 | 0.18 | 2.10 | 2.43 | 2.88 | 0.19 | 2.18 | 1.88 | 0.03 | 0.26 | 0 | 0 |
| 2.85 | 1.18 | 1.23 | 1.73 | 1.01 | 0.83 | 1.65 | 1.90 | 2.15 | 0.45 | 1.84 | 2.10 | 0.12 | 0.56 | 0.09 | 0 |
| 2.95 | 0.95 | 0.92 | 1.62 | 0.94 | 1.93 | 1.26 | 1.44 | 1.55 | 0.96 | 1.83 | 2.11 | 0.50 | 0.89 | 0.58 | 0 |
| 3.05 | 0.79 | 0.78 | 1.37 | 0.80 | 2.59 | 0.95 | 1.11 | 1.16 | 1.36 | 2.20 | 1.94 | 0.94 | 1.15 | 1.91 | 0 |
| 3.15 | 0.80 | 0.62 | 1.20 | 0.77 | 3.15 | 0.79 | 0.97 | 0.86 | 1.74 | 2.02 | 1.61 | 1.09 | 1.24 | 3.63 | 0 |
| 3.25 | 0.81 | 0.62 | 1.06 | 0.75 | 2.95 | 0.68 | 0.85 | 0.70 | 2.00 | 1.04 | 1.56 | 1.35 | 1.33 | 5.01 | 0 |
| 3.35 | 0.78 | 0.56 | 1.10 | 0.74 | 2.46 | 0.62 | 0.75 | 0.60 | 1.96 | 1.20 | 1.55 | 1.47 | 1.39 | 5.08 | 0 |
| 3.45 | 0.85 | 0.58 | 0.87 | 0.78 | 1.95 | 0.59 | 0.75 | 0.54 | 1.87 | 1.13 | 1.25 | 1.52 | 1.45 | 4.28 | 0 |
| 3.55 | 0.91 | 0.61 | 1.02 | 0.80 | 1.57 | 0.58 | 0.71 | 0.51 | 1.67 | 1.19 | 1.24 | 1.16 | 1.45 | 3.28 | 0.04 |
| 3.65 | 1.01 | 0.68 | 0.96 | 0.86 | 1.16 | 0.64 | 0.64 | 0.53 | 1.39 | 0.83 | 1.06 | 1.23 | 1.45 | 2.44 | 0.14 |
| 3.75 | 1.12 | 0.75 | 1.01 | 0.86 | 0.86 | 0.68 | 0.72 | 0.53 | 1.23 | 0.82 | 0.94 | 0.95 | 1.43 | 1.78 | 0.14 |
| 3.85 | 1.16 | 0.84 | 1.00 | 0.92 | 0.70 | 0.76 | 0.75 | 0.56 | 1.00 | 0.81 | 0.88 | 0.86 | 1.47 | 1.25 | 0.37 |
| 3.95 | 1.29 | 0.92 | 1.05 | 1.02 | 0.59 | 0.91 | 0.73 | 0.59 | 0.79 | 1.12 | 0.88 | 0.63 | 1.51 | 0.95 | 0.66 |
| 4.05 | 1.39 | 1.02 | 1.18 | 1.02 | 0.51 | 0.99 | 0.80 | 0.65 | 0.73 | 1.22 | 0.90 | 0.69 | 1.46 | 0.69 | 0.77 |
| 4.15 | 1.46 | 1.10 | 1.09 | 1.08 | 0.45 | 1.12 | 0.90 | 0.69 | 0.62 | 0.90 | 0.78 | 0.62 | 1.43 | 0.55 | 0.85 |
| 4.25 | 1.44 | 1.17 | 1.28 | 1.12 | 0.47 | 1.21 | 0.92 | 0.76 | 0.60 | 0.99 | 0.82 | 0.52 | 1.39 | 0.50 | 1.44 |
| 4.35 | 1.41 | 1.23 | 1.11 | 1.13 | 0.42 | 1.24 | 1.03 | 0.82 | 0.58 | 0.85 | 0.80 | 0.64 | 1.34 | 0.41 | 1.12 |
| 4.45 | 1.31 | 1.20 | 1.22 | 1.12 | 0.46 | 1.29 | 1.04 | 0.88 | 0.60 | 1.31 | 0.85 | 0.64 | 1.26 | 0.38 | 1.53 |
| 4.55 | 1.24 | 1.21 | 1.14 | 1.10 | 0.50 | 1.32 | 1.09 | 0.93 | 0.64 | 1.37 | 0.79 | 0.66 | 1.25 | 0.36 | 1.33 |
| 4.65 | 1.16 | 1.22 | 1.11 | 1.03 | 0.52 | 1.29 | 1.15 | 0.96 | 0.68 | 1.04 | 0.88 | 0.70 | 1.15 | 0.34 | 1.38 |
| 4.75 | 1.08 | 1.20 | 1.09 | 0.99 | 0.57 | 1.22 | 1.11 | 1.00 | 0.77 | 1.04 | 0.84 | 0.63 | 1.11 | 0.37 | 1.12 |
| 4.85 | 0.99 | 1.12 | 1.16 | 0.95 | 0.69 | 1.19 | 1.16 | 1.01 | 0.89 | 1.04 | 0.83 | 0.82 | 1.03 | 0.41 | 1.06 |
| 4.95 | 0.96 | 1.09 | 1.13 | 0.92 | 0.77 | 1.14 | 1.08 | 1.02 | 1.04 | 0.79 | 0.84 | 0.78 | 0.91 | 0.50 | 1.02 |
| 5.05 | 0.90 | 1.04 | 1.05 | 0.83 | 0.93 | 1.08 | 1.13 | 1.01 | 1.17 | 1.33 | 0.93 | 0.84 | 0.82 | 0.51 | 0.95 |
| 5.15 | 0.82 | 0.99 | 1.08 | 0.85 | 1.01 | 1.01 | 1.01 | 0.98 | 1.29 | 1.09 | 0.80 | 1.09 | 0.83 | 0.63 | 0.85 |
| 5.25 | 0.82 | 0.92 | 1.00 | 0.79 | 1.16 | 0.99 | 1.07 | 0.98 | 1.34 | 1.02 | 0.82 | 1.13 | 0.72 | 0.73 | 0.87 |
| 5.35 | 0.85 | 0.92 | 0.99 | 0.80 | 1.12 | 0.92 | 1.05 | 1.00 | 1.38 | 0.93 | 0.88 | 1.06 | 0.75 | 0.81 | 0.86 |
| 5.45 | 0.90 | 0.90 | 0.87 | 0.81 | 1.22 | 0.88 | 1.03 | 0.95 | 1.38 | 0.83 | 0.89 | 1.28 | 0.75 | 0.90 | 0.90 |
| 5.55 | 0.91 | 0.92 | 0.93 | 0.85 | 1.13 | 0.88 | 1.01 | 0.96 | 1.38 | 0.96 | 0.91 | 1.33 | 0.76 | 1.00 | 0.93 |
| 5.65 | 0.91 | 0.96 | 1.00 | 0.89 | 1.11 | 0.86 | 0.93 | 0.99 | 1.30 | 0.88 | 0.92 | 1.27 | 0.78 | 1.06 | 1.00 |
| 5.75 | 1.04 | 0.96 | 0.97 | 0.94 | 1.11 | 0.88 | 0.93 | 1.01 | 1.22 | 1.03 | 0.98 | 1.30 | 0.84 | 1.12 | 1.27 |
| 5.85 | 1.04 | 1.00 | 0.98 | 0.99 | 1.00 | 0.89 | 0.99 | 1.03 | 1.14 | 0.86 | 1.02 | 1.19 | 0.91 | 1.15 | 1.46 |
| 5.95 | 1.03 | 1.04 | 1.03 | 1.07 | 1.00 | 0.92 | 1.02 | 1.07 | 1.06 | 0.86 | 1.05 | 1.20 | 1.00 | 1.06 | 1.46 |

At 1170 K:

| r (Å) | Si–Si | Si–Cu | Si–Ga | Si–Sb | Si–La | Cu–Cu | Cu–Ga | Cu–Sb | Cu–La | Ga–Ga | Ga–Sb | Ga–La | Sb–Sb | Sb–La | La–La |
| --- | --- | --- | --- | --- | --- | --- | --- | --- | --- | --- | --- | --- | --- | --- | --- |
| 1.95 | 0.01 | 0.01 | 0 | 0 | 0 | 0 | 0 | 0 | 0 | 0 | 0 | 0 | 0 | 0 | 0 |
| 2.05 | 0.02 | 0.21 | 0 | 0 | 0 | 0.01 | 0.01 | 0 | 0 | 0 | 0 | 0 | 0 | 0 | 0 |
| 2.15 | 0.38 | 1.31 | 0 | 0 | 0 | 0.15 | 0.19 | 0.01 | 0 | 0 | 0 | 0 | 0 | 0 | 0 |
| 2.25 | 1.63 | 3.12 | 0.29 | 0 | 0 | 0.74 | 0.98 | 0.10 | 0 | 0 | 0 | 0 | 0 | 0 | 0 |
| 2.35 | 3.28 | 4.47 | 1.02 | 0.04 | 0 | 1.71 | 2.06 | 0.63 | 0 | 0 | 0.01 | 0 | 0 | 0 | 0 |
| 2.45 | 3.69 | 4.39 | 1.70 | 0.22 | 0 | 2.53 | 3.25 | 1.85 | 0 | 1.16 | 0.17 | 0 | 0 | 0 | 0 |
| 2.55 | 2.93 | 3.41 | 2.04 | 0.63 | 0.01 | 2.68 | 2.85 | 2.88 | 0.02 | 1.62 | 0.52 | 0 | 0.02 | 0 | 0 |
| 2.65 | 2.12 | 2.41 | 2.25 | 1.00 | 0.06 | 2.44 | 3.09 | 3.13 | 0.08 | 1.22 | 1.28 | 0.02 | 0.12 | 0 | 0 |
| 2.75 | 1.65 | 1.74 | 2.06 | 1.07 | 0.38 | 2.12 | 2.22 | 2.77 | 0.27 | 1.86 | 1.74 | 0.05 | 0.40 | 0.01 | 0 |
| 2.85 | 1.16 | 1.24 | 1.67 | 1.05 | 0.92 | 1.56 | 1.83 | 2.06 | 0.58 | 1.30 | 1.80 | 0.29 | 0.71 | 0.15 | 0 |
| 2.95 | 0.94 | 0.98 | 1.61 | 0.92 | 1.96 | 1.24 | 1.47 | 1.56 | 0.99 | 1.51 | 1.88 | 0.88 | 1.05 | 0.76 | 0 |
| 3.05 | 0.86 | 0.79 | 1.18 | 0.92 | 2.75 | 1.02 | 1.09 | 1.19 | 1.48 | 0.86 | 1.79 | 1.24 | 1.31 | 2.05 | 0 |
| 3.15 | 0.73 | 0.66 | 1.24 | 0.79 | 2.92 | 0.81 | 1.02 | 0.94 | 1.85 | 1.22 | 1.43 | 1.63 | 1.32 | 3.46 | 0 |
| 3.25 | 0.76 | 0.61 | 1.20 | 0.79 | 2.96 | 0.75 | 0.88 | 0.74 | 1.95 | 1.38 | 1.46 | 1.87 | 1.47 | 4.55 | 0 |
| 3.35 | 0.72 | 0.61 | 1.06 | 0.78 | 2.41 | 0.71 | 0.87 | 0.64 | 1.90 | 1.25 | 1.34 | 2.16 | 1.38 | 4.44 | 0 |
| 3.45 | 0.82 | 0.58 | 1.10 | 0.82 | 1.93 | 0.63 | 0.75 | 0.57 | 1.78 | 0.89 | 1.21 | 1.93 | 1.43 | 4.00 | 0.02 |
| 3.55 | 0.85 | 0.64 | 1.00 | 0.82 | 1.53 | 0.64 | 0.72 | 0.54 | 1.64 | 0.80 | 1.15 | 1.52 | 1.41 | 3.03 | 0.09 |
| 3.65 | 0.95 | 0.66 | 1.01 | 0.87 | 1.16 | 0.66 | 0.73 | 0.52 | 1.41 | 1.13 | 0.99 | 1.53 | 1.46 | 2.36 | 0.12 |
| 3.75 | 1.03 | 0.72 | 0.91 | 0.88 | 1.00 | 0.73 | 0.71 | 0.55 | 1.17 | 0.72 | 0.94 | 1.00 | 1.39 | 1.72 | 0.16 |
| 3.85 | 1.10 | 0.80 | 1.01 | 0.95 | 0.80 | 0.81 | 0.73 | 0.58 | 1.02 | 1.02 | 0.81 | 0.98 | 1.40 | 1.29 | 0.26 |
| 3.95 | 1.29 | 0.89 | 0.96 | 0.99 | 0.66 | 0.89 | 0.76 | 0.62 | 0.81 | 0.71 | 0.90 | 0.96 | 1.37 | 1.02 | 0.62 |
| 4.05 | 1.28 | 0.98 | 0.99 | 1.00 | 0.64 | 0.97 | 0.83 | 0.65 | 0.80 | 0.80 | 0.87 | 0.68 | 1.32 | 0.75 | 0.72 |
| 4.15 | 1.31 | 1.07 | 1.06 | 1.07 | 0.52 | 1.09 | 0.89 | 0.70 | 0.71 | 0.91 | 0.83 | 0.85 | 1.38 | 0.63 | 0.97 |
| 4.25 | 1.32 | 1.14 | 1.06 | 1.12 | 0.46 | 1.15 | 0.97 | 0.76 | 0.66 | 0.64 | 0.95 | 0.68 | 1.32 | 0.53 | 1.00 |
| 4.35 | 1.36 | 1.19 | 1.17 | 1.07 | 0.47 | 1.22 | 1.00 | 0.82 | 0.62 | 0.96 | 0.78 | 0.63 | 1.28 | 0.44 | 1.08 |
| 4.45 | 1.31 | 1.20 | 1.10 | 1.15 | 0.46 | 1.27 | 1.15 | 0.85 | 0.64 | 0.94 | 0.82 | 0.67 | 1.18 | 0.45 | 1.00 |
| 4.55 | 1.27 | 1.22 | 1.12 | 1.13 | 0.50 | 1.31 | 1.15 | 0.92 | 0.66 | 0.90 | 0.86 | 0.60 | 1.19 | 0.40 | 1.09 |
| 4.65 | 1.19 | 1.21 | 1.13 | 1.07 | 0.56 | 1.27 | 1.13 | 0.95 | 0.70 | 1.05 | 0.76 | 0.61 | 1.15 | 0.47 | 0.98 |
| 4.75 | 1.12 | 1.19 | 1.08 | 1.04 | 0.69 | 1.24 | 1.08 | 0.99 | 0.80 | 1.07 | 0.88 | 0.74 | 1.07 | 0.42 | 1.00 |
| 4.85 | 0.98 | 1.13 | 1.05 | 1.00 | 0.76 | 1.19 | 1.16 | 0.98 | 0.90 | 1.22 | 0.95 | 0.77 | 1.00 | 0.44 | 1.01 |
| 4.95 | 0.93 | 1.08 | 0.92 | 0.97 | 0.82 | 1.12 | 1.14 | 1.01 | 1.03 | 0.68 | 0.91 | 0.83 | 0.98 | 0.54 | 0.97 |
| 5.05 | 0.91 | 0.99 | 0.98 | 0.90 | 0.92 | 1.07 | 1.11 | 1.00 | 1.16 | 0.97 | 0.89 | 0.91 | 0.87 | 0.56 | 0.93 |
| 5.15 | 0.85 | 0.95 | 1.00 | 0.86 | 1.02 | 1.04 | 1.14 | 0.98 | 1.25 | 0.97 | 0.86 | 0.95 | 0.86 | 0.63 | 0.87 |
| 5.25 | 0.89 | 0.98 | 1.00 | 0.84 | 1.11 | 0.98 | 1.11 | 0.97 | 1.32 | 0.86 | 0.87 | 1.18 | 0.83 | 0.73 | 0.81 |
| 5.35 | 0.87 | 0.92 | 0.96 | 0.80 | 1.18 | 0.94 | 1.05 | 0.97 | 1.38 | 0.85 | 0.86 | 1.25 | 0.79 | 0.83 | 1.05 |
| 5.45 | 0.89 | 0.92 | 0.97 | 0.83 | 1.16 | 0.89 | 1.06 | 0.97 | 1.34 | 0.92 | 0.91 | 1.22 | 0.79 | 0.92 | 1.03 |
| 5.55 | 1.00 | 0.97 | 0.94 | 0.86 | 1.17 | 0.88 | 1.04 | 0.98 | 1.30 | 0.90 | 0.86 | 1.22 | 0.79 | 0.99 | 1.17 |
| 5.65 | 0.91 | 0.96 | 0.99 | 0.91 | 1.15 | 0.88 | 1.03 | 1.00 | 1.29 | 0.85 | 0.88 | 1.33 | 0.84 | 1.09 | 1.25 |
| 5.75 | 0.93 | 0.96 | 1.01 | 0.93 | 1.03 | 0.87 | 1.03 | 0.99 | 1.19 | 0.70 | 0.96 | 1.30 | 0.89 | 1.10 | 1.32 |
| 5.85 | 1.01 | 1.02 | 1.07 | 0.99 | 1.02 | 0.90 | 1.03 | 1.02 | 1.11 | 0.90 | 1.01 | 1.28 | 0.92 | 1.12 | 1.45 |
| 5.95 | 1.06 | 1.04 | 1.04 | 1.01 | 0.95 | 0.95 | 1.02 | 1.06 | 1.09 | 1.11 | 1.04 | 1.15 | 1.04 | 1.09 | 1.52 |

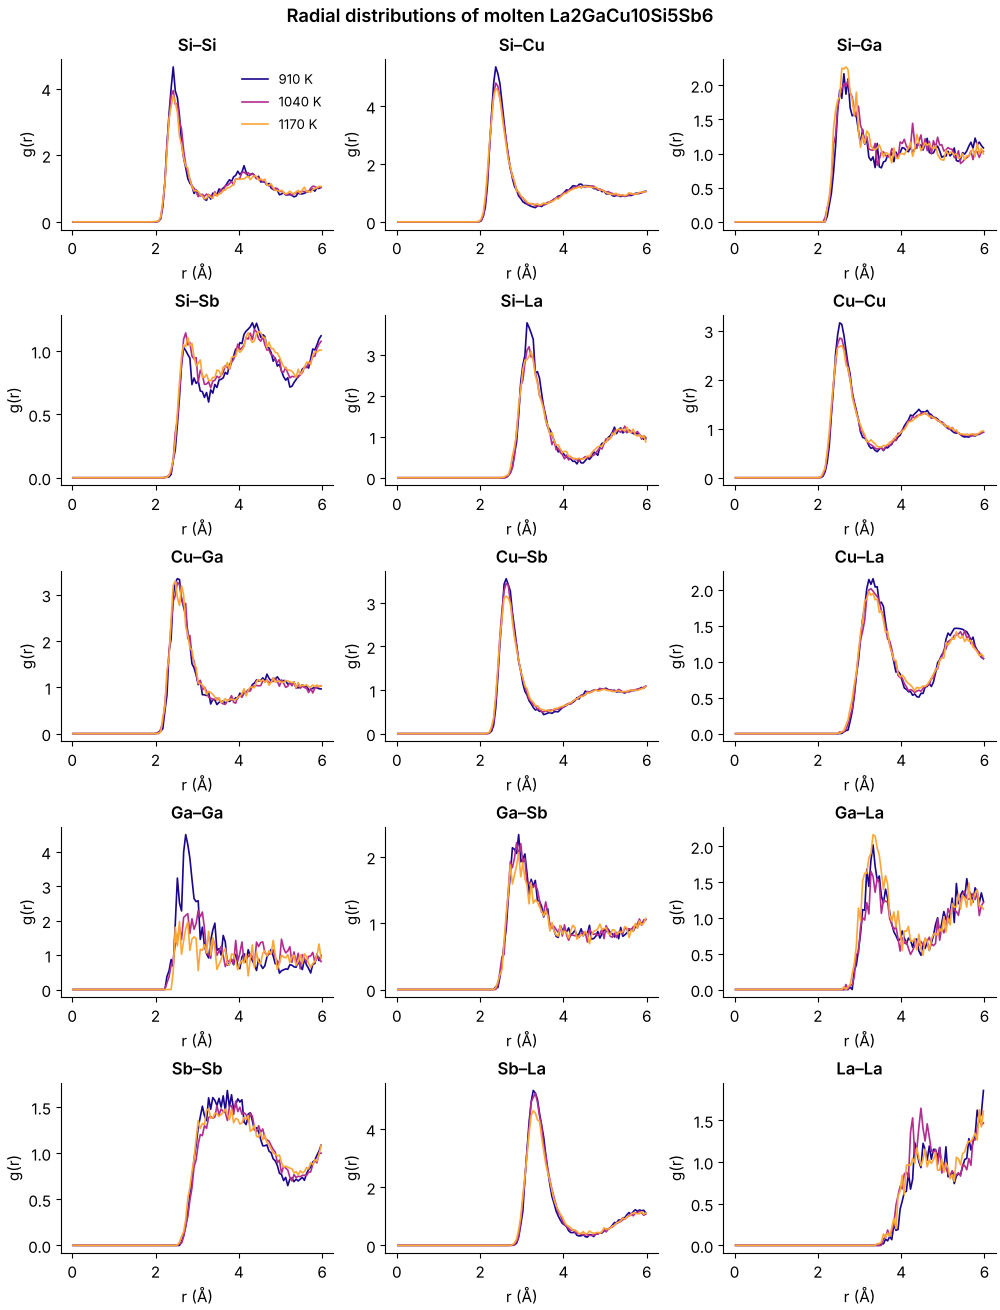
The radial distribution of each pair of elements in molten La2GaCu10Si5Sb6, at 910, 1040 and 1170 K.

The number of neighbours is the integral of 4πr²ρ g(r) out to the minimum after the first peak, on the finer steps. A peak under 0.8 doesn't count, and a pair is left out unless g(r), smoothed, then falls to under 1 and under 0.6 of the peak within the range gathered.

| T (K) | Pair | Peak (Å) | Height | Minimum (Å) | Of the second round the first | Of the first round the second |
| --- | --- | --- | --- | --- | --- | --- |
| 910 | Si–Si | 2.43 | 4.7 | 3.25 | 1.87 | 1.87 |
| 1040 | Si–Si | 2.43 | 3.9 | 3.30 | 1.89 | 1.89 |
| 1170 | Si–Si | 2.43 | 3.8 | 3.25 | 1.74 | 1.74 |
| 910 | Si–Cu | 2.38 | 5.4 | 3.35 | 4.56 | 2.28 |
| 1040 | Si–Cu | 2.38 | 4.8 | 3.40 | 4.52 | 2.26 |
| 1170 | Si–Cu | 2.38 | 4.6 | 3.45 | 4.57 | 2.28 |
| 910 | Si–Ga | 2.62 | 2.2 | 3.60 | 0.38 | 1.91 |
| 1040 | Si–Ga | 2.73 | 2.1 | 3.50 | 0.38 | 1.88 |
| 1170 | Si–Ga | 2.68 | 2.3 | 3.80 | 0.49 | 2.47 |
| 910 | Si–La | 3.12 | 3.8 | 4.45 | 1.53 | 3.81 |
| 1040 | Si–La | 3.18 | 3.2 | 4.40 | 1.38 | 3.44 |
| 1170 | Si–La | 3.23 | 3.1 | 4.45 | 1.44 | 3.59 |
| 910 | Cu–Cu | 2.53 | 3.2 | 3.45 | 3.76 | 3.76 |
| 1040 | Cu–Cu | 2.53 | 2.8 | 3.50 | 3.75 | 3.75 |
| 1170 | Cu–Cu | 2.58 | 2.7 | 3.55 | 3.86 | 3.86 |
| 910 | Cu–Ga | 2.53 | 3.3 | 3.55 | 0.44 | 4.43 |
| 1040 | Cu–Ga | 2.53 | 3.3 | 3.65 | 0.48 | 4.76 |
| 1170 | Cu–Ga | 2.48 | 3.3 | 3.65 | 0.48 | 4.78 |
| 910 | Cu–Sb | 2.62 | 3.6 | 3.60 | 2.47 | 4.11 |
| 1040 | Cu–Sb | 2.62 | 3.4 | 3.60 | 2.48 | 4.13 |
| 1170 | Cu–Sb | 2.62 | 3.2 | 3.70 | 2.55 | 4.25 |
| 910 | Cu–La | 3.33 | 2.2 | 4.40 | 1.29 | 6.43 |
| 1040 | Cu–La | 3.28 | 2.0 | 4.35 | 1.22 | 6.11 |
| 1170 | Cu–La | 3.23 | 2.0 | 4.35 | 1.24 | 6.19 |
| 910 | Ga–Ga | 2.73 | 4.5 | 5.00 | 1.22 | 1.22 |
| 1040 | Ga–Ga | 3.03 | 2.3 | 3.75 | 0.50 | 0.50 |
| 1170 | Ga–Ga | 2.78 | 2.0 | 4.05 | 0.50 | 0.50 |
| 910 | Ga–Sb | 2.93 | 2.3 | 4.80 | 5.55 | 0.92 |
| 1040 | Ga–Sb | 2.88 | 2.2 | 4.20 | 3.84 | 0.64 |
| 1170 | Ga–Sb | 2.93 | 2.1 | 4.65 | 4.72 | 0.79 |
| 910 | Ga–La | 3.33 | 2.0 | 4.50 | 1.14 | 0.57 |
| 1040 | Ga–La | 3.28 | 1.7 | 4.25 | 0.88 | 0.44 |
| 1170 | Ga–La | 3.33 | 2.2 | 4.55 | 1.34 | 0.67 |
| 910 | Sb–Sb | 3.73 | 1.7 | 5.20 | 7.64 | 7.64 |
| 1040 | Sb–Sb | 3.93 | 1.6 | 5.35 | 8.00 | 8.00 |
| 1170 | Sb–Sb | 3.28 | 1.5 | 5.45 | 8.30 | 8.30 |
| 910 | Sb–La | 3.28 | 5.3 | 4.55 | 2.08 | 6.25 |
| 1040 | Sb–La | 3.33 | 5.2 | 4.70 | 2.17 | 6.51 |
| 1170 | Sb–La | 3.28 | 4.6 | 4.50 | 2.01 | 6.02 |
| 1040 | La–La | 4.48 | 1.6 | 5.35 | 1.79 | 1.79 |

## Diffusion

The mean squared displacement of Si, in Å²:

| Time (ps) | 910 K | 1040 K | 1170 K |
| --- | --- | --- | --- |
| 0.1 | 0.24 | 0.30 | 0.35 |
| 0.2 | 0.40 | 0.52 | 0.63 |
| 0.3 | 0.53 | 0.71 | 0.89 |
| 0.4 | 0.63 | 0.87 | 1.12 |
| 0.7 | 0.90 | 1.31 | 1.76 |
| 1.2 | 1.26 | 1.96 | 2.74 |
| 1.9 | 1.74 | 2.82 | 4.04 |
| 3.1 | 2.51 | 4.26 | 6.27 |
| 5.0 | 3.76 | 6.38 | 9.66 |
| 7.5 | 5.50 | 9.26 | 14.31 |
| 10.0 | 7.23 | 11.81 | 18.72 |
| 12.5 | 8.96 | 14.18 | 23.31 |
| 15.0 | 10.85 | 17.43 | 28.06 |
| 17.5 | 12.87 | 20.30 | 32.31 |
| 20.0 | 14.53 | 23.02 | 37.55 |

The mean squared displacement of Cu, in Å²:

| Time (ps) | 910 K | 1040 K | 1170 K |
| --- | --- | --- | --- |
| 0.1 | 0.22 | 0.26 | 0.29 |
| 0.2 | 0.45 | 0.55 | 0.63 |
| 0.3 | 0.63 | 0.80 | 0.94 |
| 0.4 | 0.78 | 1.01 | 1.21 |
| 0.7 | 1.14 | 1.57 | 1.94 |
| 1.2 | 1.67 | 2.39 | 3.04 |
| 1.9 | 2.37 | 3.53 | 4.50 |
| 3.1 | 3.47 | 5.45 | 6.98 |
| 5.0 | 5.21 | 8.42 | 10.97 |
| 7.5 | 7.60 | 12.48 | 16.18 |
| 10.0 | 9.68 | 16.45 | 21.12 |
| 12.5 | 11.65 | 20.61 | 25.83 |
| 15.0 | 13.72 | 25.04 | 30.75 |
| 17.5 | 15.63 | 29.02 | 35.47 |
| 20.0 | 17.44 | 33.28 | 40.59 |

The mean squared displacement of Ga, in Å²:

| Time (ps) | 910 K | 1040 K | 1170 K |
| --- | --- | --- | --- |
| 0.1 | 0.21 | 0.26 | 0.28 |
| 0.2 | 0.46 | 0.58 | 0.64 |
| 0.3 | 0.67 | 0.86 | 0.95 |
| 0.4 | 0.84 | 1.10 | 1.21 |
| 0.7 | 1.23 | 1.66 | 1.91 |
| 1.2 | 1.75 | 2.45 | 2.92 |
| 1.9 | 2.36 | 3.51 | 4.31 |
| 3.1 | 3.28 | 5.40 | 6.83 |
| 5.0 | 4.71 | 8.07 | 11.10 |
| 7.5 | 6.80 | 11.21 | 16.81 |
| 10.0 | 9.31 | 13.99 | 21.43 |
| 12.5 | 11.33 | 16.92 | 26.57 |
| 15.0 | 13.71 | 19.61 | 30.23 |
| 17.5 | 15.56 | 21.87 | 34.11 |
| 20.0 | 16.55 | 24.50 | 36.26 |

The mean squared displacement of Sb, in Å²:

| Time (ps) | 910 K | 1040 K | 1170 K |
| --- | --- | --- | --- |
| 0.1 | 0.14 | 0.16 | 0.18 |
| 0.2 | 0.32 | 0.38 | 0.44 |
| 0.3 | 0.46 | 0.55 | 0.66 |
| 0.4 | 0.56 | 0.68 | 0.84 |
| 0.7 | 0.76 | 0.97 | 1.30 |
| 1.2 | 1.02 | 1.37 | 1.95 |
| 1.9 | 1.34 | 1.88 | 2.79 |
| 3.1 | 1.87 | 2.76 | 4.16 |
| 5.0 | 2.62 | 4.09 | 6.36 |
| 7.5 | 3.58 | 5.95 | 9.21 |
| 10.0 | 4.50 | 7.87 | 11.97 |
| 12.5 | 5.30 | 10.00 | 14.86 |
| 15.0 | 6.08 | 12.16 | 17.76 |
| 17.5 | 6.94 | 14.05 | 20.81 |
| 20.0 | 7.67 | 16.14 | 23.63 |

The mean squared displacement of La, in Å²:

| Time (ps) | 910 K | 1040 K | 1170 K |
| --- | --- | --- | --- |
| 0.1 | 0.12 | 0.14 | 0.16 |
| 0.2 | 0.26 | 0.31 | 0.36 |
| 0.3 | 0.33 | 0.40 | 0.48 |
| 0.4 | 0.38 | 0.47 | 0.58 |
| 0.7 | 0.50 | 0.65 | 0.87 |
| 1.2 | 0.64 | 0.91 | 1.28 |
| 1.9 | 0.80 | 1.24 | 1.82 |
| 3.1 | 1.11 | 1.78 | 2.80 |
| 5.0 | 1.54 | 2.60 | 4.40 |
| 7.5 | 2.15 | 3.68 | 6.40 |
| 10.0 | 2.78 | 4.70 | 8.09 |
| 12.5 | 3.35 | 5.81 | 9.96 |
| 15.0 | 3.97 | 7.04 | 12.18 |
| 17.5 | 4.69 | 8.14 | 14.41 |
| 20.0 | 5.33 | 9.21 | 16.18 |

D is a sixth of the slope between a tenth and four tenths of the run, with an error from resampling the atoms. The table has it in 10⁻⁵ cm²/s, which is a tenth of an Å²/ps.

| Element | 910 K | 1040 K | 1170 K |
| --- | --- | --- | --- |
| Si | 1.20 ± 0.11 | 1.84 ± 0.16 | 3.06 ± 0.26 |
| Cu | 1.35 ± 0.08 | 2.76 ± 0.18 | 3.25 ± 0.19 |
| Ga | 1.36 ± 0.17 | 1.81 ± 0.32 | 2.82 ± 0.43 |
| Sb | 0.56 ± 0.05 | 1.35 ± 0.10 | 1.92 ± 0.13 |
| La | 0.42 ± 0.04 | 0.74 ± 0.11 | 1.32 ± 0.22 |

## Viscosity

The viscosity is V/kT times the integral of a shear stress's correlation with itself. Five independent shear stresses were followed, each in two halves of the run, and the error is the standard error of those ten. The table has the integral in mPa s against its upper limit.

| Limit (ps) | 910 K | 1040 K | 1170 K |
| --- | --- | --- | --- |
| 0.2 | 3.10 ± 0.18 | 2.81 ± 0.13 | 2.13 ± 0.11 |
| 0.4 | 4.51 ± 0.34 | 3.74 ± 0.24 | 2.50 ± 0.14 |
| 0.6 | 5.67 ± 0.47 | 4.64 ± 0.32 | 2.58 ± 0.20 |
| 0.8 | 6.48 ± 0.53 | 5.28 ± 0.35 | 2.71 ± 0.27 |
| 1.0 | 7.21 ± 0.61 | 5.80 ± 0.42 | 2.80 ± 0.38 |
| 1.2 | 7.77 ± 0.72 | 6.20 ± 0.53 | 2.82 ± 0.45 |
| 1.4 | 8.36 ± 0.80 | 6.64 ± 0.65 | 2.89 ± 0.51 |
| 1.6 | 8.92 ± 0.86 | 6.92 ± 0.74 | 2.91 ± 0.57 |
| 1.8 | 9.32 ± 0.96 | 7.15 ± 0.87 | 2.92 ± 0.63 |
| 2.0 | 9.63 ± 1.09 | 7.46 ± 0.99 | 2.97 ± 0.64 |
| 2.2 | 9.94 ± 1.25 | 7.77 ± 1.16 | 2.89 ± 0.68 |
| 2.4 | 10.25 ± 1.37 | 8.13 ± 1.30 | 2.97 ± 0.71 |
| 2.6 | 10.72 ± 1.47 | 8.55 ± 1.41 | 3.25 ± 0.74 |
| 2.8 | 11.12 ± 1.58 | 8.92 ± 1.52 | 3.57 ± 0.76 |
| 3.0 | 11.48 ± 1.74 | 9.30 ± 1.65 | 3.75 ± 0.77 |
| 3.2 | 11.86 ± 1.91 | 9.48 ± 1.72 | 3.76 ± 0.80 |
| 3.4 | 12.21 ± 2.07 | 9.65 ± 1.77 | 3.80 ± 0.84 |
| 3.6 | 12.41 ± 2.21 | 9.79 ± 1.81 | 3.81 ± 0.86 |
| 3.8 | 12.42 ± 2.27 | 9.97 ± 1.84 | 3.81 ± 0.90 |
| 4.0 | 12.34 ± 2.34 | 10.27 ± 1.83 | 3.79 ± 0.93 |

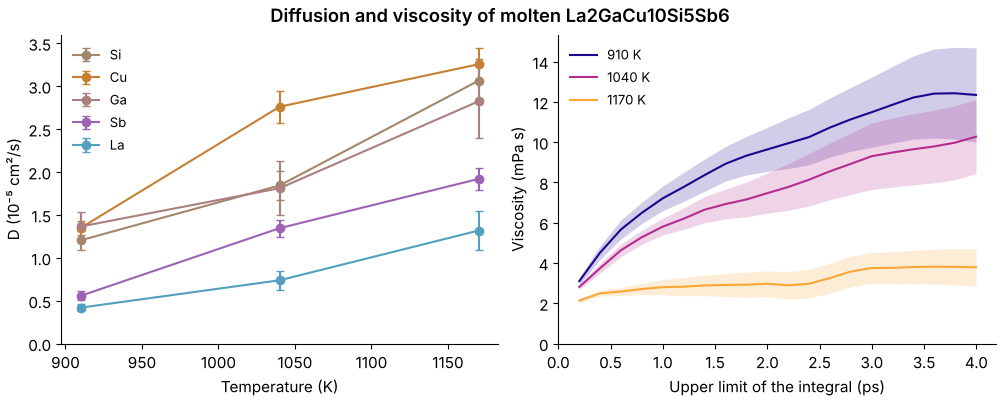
Each element's diffusion coefficient in molten La2GaCu10Si5Sb6 against temperature (left), and the Green–Kubo integral of its shear stress with its standard error (right). Its noise grows with the limit, so a viscosity is read from the first stretch that rises by under 15%, if there is one, and leaves out any later drift.

Noise grows with the limit, so the value taken is the mean over the first stretch, from 0.6, 1, 1.4 or 2 ps to twice that, in which the integral rises by under 15%. Half that stretch's change is added to its error in quadrature. Failing such a stretch the last is used, and gives only a lower limit if the rise is larger than the error. At 910 K it is over 11.31 ± 2.22 mPa s, from 2 to 4 ps. At 1040 K it is over 9.03 ± 2.09 mPa s, from 2 to 4 ps. At 1170 K it is 2.73 ± 0.35 mPa s, from 0.6 to 1.2 ps.
